# Photoelasticity: ZrTa2In3F23, polymorph F2

The nominal charges in ZrTa2In3F23 are Zr +4, Ta +5, In +3 and F -1.

The state of this polymorph that was run is F2-1.

The modes are from r²SCAN+rVV10, and the response to a field from r²SCAN, in our DFT code.

A strain changes the refractive indices. The photoelastic tensor p is the slope of the inverse of ε∞ against the strain.

The relaxed cell was strained in each of the six ways, in both senses, with the atoms held at their fractional places. The stress in GPa, positive in tension, and the forces in eV/Å are from r²SCAN+rVV10 on a mesh of 5×3×2 k-points. ε∞ is from r²SCAN on a mesh of 4×2×2. Shears are engineering strains, and tensors are listed as xx, yy, zz, yz, xz and xy. Our DFT code returned:

```
strain xx +1%
stress 2.2343 0.8773 1.0111 0.3368 0.0705 0.0965
ε∞ 2.318365 2.328860 2.312302 -0.003484 -0.011159 -0.009977
F1 0.04424 -0.01368 0.01369
F2 0.00681 -0.01284 0.04297
F3 -0.07212 -0.03790 0.02378
F4 -0.03747 -0.00420 0.02278
F5 -0.10372 0.04551 -0.00655
F6 0.22690 0.06067 0.09191
F7 -0.04423 0.07332 -0.02516
F8 -0.42951 -0.18543 -0.04238
F9 -0.14664 0.06950 0.15904
F10 -0.03659 0.01696 -0.01210
F11 0.02878 0.01303 -0.01976
F12 0.14014 -0.02341 0.03821
F13 -0.09978 0.10040 -0.01192
F14 -0.13033 -0.04512 -0.03132
F15 0.37568 0.18761 0.05914
F16 0.10395 -0.05631 -0.12624
F17 0.03471 -0.02119 -0.06443
F18 0.08588 -0.01540 0.00790
F19 0.07624 -0.01617 -0.03366
F20 0.07178 0.02119 -0.01710
F21 0.06166 -0.08913 0.04489
F22 -0.18376 -0.07679 -0.05423
F23 0.05868 -0.03508 0.05159
F24 -0.05105 -0.03881 0.03407
F25 -0.08694 0.11467 -0.06539
F26 0.11049 -0.01096 0.01942
F27 -0.02926 -0.00516 0.00007
F28 0.08437 0.03210 -0.02389
F29 -0.05507 0.03341 -0.03063
F30 -0.03722 -0.01536 -0.05566
F31 -0.10004 -0.07651 -0.04213
F32 -0.13625 0.05530 0.14967
F33 -0.06680 0.01728 0.00032
F34 0.03886 -0.00806 -0.06228
F35 0.13792 0.02465 0.03803
F36 -0.14084 0.07682 -0.04646
F37 0.01360 -0.02200 0.00661
F38 0.45732 0.00229 -0.06693
F39 0.11324 0.02922 0.06231
F40 0.39385 0.15986 0.10576
F41 -0.03628 -0.01282 0.00604
F42 -0.07035 0.06575 -0.02808
F43 -0.09230 -0.02186 -0.00695
F44 0.01407 -0.04788 0.02500
F45 -0.14654 -0.05179 -0.06576
F46 0.06781 -0.07572 0.05133
Zr1 0.02741 -0.04422 -0.00094
Zr2 0.00262 -0.03356 -0.01457
In1 0.04732 -0.03091 -0.05052
In2 -0.02304 0.03831 0.03981
In3 -0.00230 -0.00765 -0.01245
In4 -0.03246 0.01028 -0.00383
In5 0.02027 0.06251 0.06562
In6 -0.02209 -0.00905 0.00543
Ta1 0.16062 0.07050 -0.03826
Ta2 -0.13616 -0.03754 -0.03674
Ta3 -0.28667 -0.11284 -0.00093
Ta4 -0.16939 -0.08576 -0.06815

strain xx -1%
stress -2.3805 -0.9466 -1.0853 -0.3661 -0.0810 -0.1091
ε∞ 2.306798 2.334643 2.317189 -0.004056 -0.010704 -0.010246
F1 -0.04591 0.01336 -0.01375
F2 -0.01091 0.01718 -0.04150
F3 0.07965 0.04344 -0.02309
F4 0.03831 0.00486 -0.02349
F5 0.11471 -0.05198 0.00232
F6 -0.24237 -0.06693 -0.10067
F7 0.04456 -0.07413 0.02607
F8 0.46200 0.20550 0.04724
F9 0.14928 -0.07200 -0.16619
F10 0.03732 -0.01628 0.01130
F11 -0.02973 -0.01288 0.02026
F12 -0.15431 0.02338 -0.04555
F13 0.10326 -0.10661 0.01312
F14 0.13464 0.04535 0.03401
F15 -0.39964 -0.20595 -0.06513
F16 -0.10519 0.05776 0.12989
F17 -0.03111 0.01915 0.06341
F18 -0.09492 0.01913 -0.00456
F19 -0.07810 0.01711 0.03470
F20 -0.08136 -0.02726 0.01354
F21 -0.06221 0.09079 -0.04601
F22 0.19624 0.08445 0.05973
F23 -0.06695 0.04152 -0.05183
F24 0.05566 0.04040 -0.03862
F25 0.08781 -0.11776 0.06804
F26 -0.12222 0.00868 -0.02554
F27 0.03002 0.00483 -0.00027
F28 -0.09319 -0.03254 0.02958
F29 0.06329 -0.03285 0.03825
F30 0.03773 0.01647 0.05735
F31 0.10169 0.07907 0.04398
F32 0.13828 -0.05752 -0.15548
F33 0.06903 -0.01777 -0.00087
F34 -0.03709 0.00587 0.06291
F35 -0.14159 -0.02642 -0.03928
F36 0.15255 -0.08538 0.04801
F37 -0.01413 0.02139 -0.00625
F38 -0.50361 -0.00188 0.07776
F39 -0.11593 -0.03116 -0.06266
F40 -0.42070 -0.17617 -0.11622
F41 0.04142 0.01105 -0.00990
F42 0.08126 -0.06753 0.03481
F43 0.09864 0.02509 0.00904
F44 -0.01400 0.04892 -0.02545
F45 0.15549 0.05657 0.07154
F46 -0.07621 0.08388 -0.05049
Zr1 -0.02932 0.05006 -0.00594
Zr2 0.00352 0.03704 0.01650
In1 -0.05319 0.03348 0.05424
In2 0.02514 -0.04166 -0.03936
In3 0.00445 0.00918 0.01418
In4 0.03547 -0.01005 0.00321
In5 -0.02559 -0.06840 -0.07075
In6 0.02535 0.00975 -0.00628
Ta1 -0.17682 -0.08335 0.04112
Ta2 0.14602 0.04785 0.03901
Ta3 0.32738 0.11594 -0.00722
Ta4 0.18615 0.09597 0.07724

strain yy +1%
stress 0.8786 2.2268 1.0714 -0.4220 0.0439 -0.0921
ε∞ 2.309235 2.338270 2.312298 -0.004174 -0.010897 -0.010524
F1 0.05891 -0.16412 0.06811
F2 0.02653 -0.00518 0.03439
F3 -0.03017 -0.03321 0.01124
F4 -0.07498 0.06139 0.01003
F5 -0.02546 0.00780 -0.02169
F6 0.04489 0.01228 0.03482
F7 -0.10756 0.41211 -0.14715
F8 -0.12726 -0.10300 -0.02394
F9 -0.06064 0.06069 0.08048
F10 -0.03402 0.17922 -0.10916
F11 0.02195 -0.02351 0.01582
F12 0.01548 -0.06440 -0.00362
F13 -0.08301 0.10820 -0.03742
F14 -0.09624 -0.08014 -0.00248
F15 0.15734 0.14698 0.03197
F16 0.04520 -0.06786 -0.07852
F17 -0.00144 -0.02884 -0.04429
F18 0.01440 0.01144 0.02607
F19 0.07674 -0.01665 -0.01591
F20 0.02736 -0.00159 -0.02814
F21 0.11663 -0.33833 0.15943
F22 -0.05704 -0.05763 -0.01246
F23 0.03309 -0.01839 0.04504
F24 0.00008 -0.02306 0.00992
F25 -0.14866 0.31386 -0.08630
F26 0.00293 -0.04004 -0.02472
F27 -0.05293 -0.00400 -0.01478
F28 0.00035 0.07728 0.02322
F29 -0.01938 0.10719 0.02699
F30 0.02229 -0.06167 -0.11798
F31 -0.07873 -0.14099 -0.03189
F32 -0.05682 0.05085 0.07052
F33 -0.06422 0.15413 -0.06564
F34 0.00971 -0.01133 -0.03896
F35 0.09722 0.04776 0.01565
F36 -0.06219 0.04260 -0.02649
F37 0.03558 -0.03479 0.01672
F38 0.06406 -0.02448 -0.03342
F39 0.06398 -0.01890 0.04987
F40 0.11722 0.08832 0.04291
F41 -0.00735 -0.07102 -0.01339
F42 0.03322 0.10846 0.00790
F43 -0.02042 -0.04256 -0.00890
F44 0.06400 -0.43542 0.16962
F45 -0.04430 -0.03015 -0.01541
F46 0.05392 -0.04009 0.04183
Zr1 0.01733 0.00520 -0.06617
Zr2 0.02870 0.04983 0.00291
In1 -0.01353 0.02622 0.01607
In2 -0.03743 -0.05113 0.11118
In3 0.00806 -0.01794 0.00374
In4 0.00147 -0.02706 -0.03161
In5 -0.04702 -0.07622 0.03260
In6 0.03553 0.04174 0.00896
Ta1 0.11094 -0.10385 0.01125
Ta2 -0.13725 0.03332 -0.04171
Ta3 0.15427 -0.04471 0.00440
Ta4 -0.07130 0.15541 -0.04150

strain yy -1%
stress -0.9451 -2.3675 -1.1531 0.4725 -0.0502 0.1008
ε∞ 2.315775 2.325395 2.317227 -0.003506 -0.010967 -0.009738
F1 -0.06486 0.17542 -0.07449
F2 -0.02908 0.00696 -0.03309
F3 0.03178 0.03443 -0.01196
F4 0.08073 -0.06930 -0.00702
F5 0.02723 -0.00803 0.02160
F6 -0.04409 -0.00993 -0.03412
F7 0.11873 -0.44264 0.16363
F8 0.13166 0.10472 0.02482
F9 0.06210 -0.06029 -0.08248
F10 0.03699 -0.19037 0.11894
F11 -0.02362 0.02869 -0.01943
F12 -0.01297 0.07055 0.00616
F13 0.09031 -0.11399 0.03756
F14 0.10532 0.08691 0.00219
F15 -0.16331 -0.15007 -0.03294
F16 -0.04600 0.06859 0.07959
F17 0.00256 0.02889 0.04418
F18 -0.01512 -0.01254 -0.02699
F19 -0.08218 0.02177 0.01311
F20 -0.02877 0.00139 0.02803
F21 -0.12651 0.35771 -0.17425
F22 0.05862 0.05862 0.01194
F23 -0.03638 0.01959 -0.04541
F24 -0.00410 0.02510 -0.00751
F25 0.16194 -0.33280 0.09490
F26 -0.00135 0.04318 0.02716
F27 0.05759 0.00390 0.01579
F28 0.00265 -0.08374 -0.02737
F29 0.01749 -0.11571 -0.03097
F30 -0.02368 0.06277 0.12064
F31 0.08718 0.15508 0.03255
F32 0.05816 -0.05119 -0.07131
F33 0.07025 -0.16528 0.07260
F34 -0.00736 0.00926 0.03725
F35 -0.10483 -0.05696 -0.01388
F36 0.06354 -0.04197 0.02780
F37 -0.03957 0.03476 -0.01758
F38 -0.06611 0.02479 0.03483
F39 -0.06886 0.01534 -0.04970
F40 -0.12088 -0.08959 -0.04383
F41 0.00681 0.07599 0.01509
F42 -0.03618 -0.11498 -0.00964
F43 0.01963 0.04392 0.00902
F44 -0.07093 0.46945 -0.18857
F45 0.04508 0.02974 0.01393
F46 -0.06055 0.04266 -0.04013
Zr1 -0.01927 -0.00861 0.06778
Zr2 -0.03216 -0.05590 -0.00187
In1 0.01615 -0.02900 -0.01496
In2 0.04300 0.05746 -0.11791
In3 -0.00844 0.01995 -0.00483
In4 -0.00079 0.02992 0.03253
In5 0.05095 0.08539 -0.03615
In6 -0.03880 -0.04658 -0.00957
Ta1 -0.12048 0.11924 -0.01792
Ta2 0.14604 -0.03835 0.04714
Ta3 -0.17165 0.05020 -0.00690
Ta4 0.07639 -0.17453 0.05202

strain zz +1%
stress 1.0115 1.0738 1.9691 0.0465 -0.1360 -0.0971
ε∞ 2.309485 2.329115 2.319392 -0.003824 -0.011181 -0.010238
F1 0.04565 -0.03353 0.02504
F2 -0.02135 0.03502 0.17945
F3 0.00121 -0.01576 0.08911
F4 -0.04791 -0.01251 0.05072
F5 -0.00944 -0.01209 -0.07232
F6 0.06499 0.01736 0.02526
F7 -0.03499 0.12211 -0.09834
F8 -0.05373 -0.03484 -0.01468
F9 -0.18511 0.11037 0.29190
F10 -0.02820 0.08632 -0.05927
F11 0.01223 -0.02677 -0.03135
F12 0.03062 -0.03049 0.00283
F13 -0.06709 0.07325 -0.07064
F14 -0.05130 -0.03738 -0.01403
F15 0.04864 0.03263 0.03152
F16 0.18662 -0.12720 -0.37441
F17 0.02505 -0.05804 -0.13473
F18 0.02109 0.02423 0.01246
F19 0.06443 0.01704 -0.07362
F20 0.02030 0.00547 -0.11125
F21 0.04806 -0.12646 0.12214
F22 -0.06311 -0.04368 0.01024
F23 0.02639 -0.03383 0.16304
F24 -0.02287 -0.04112 0.08419
F25 -0.06001 0.10728 -0.09809
F26 0.00375 -0.03361 -0.03803
F27 -0.02080 0.01821 -0.00666
F28 0.03067 0.03586 -0.00044
F29 -0.02818 0.05356 0.02237
F30 -0.03131 -0.12065 -0.45079
F31 -0.06819 -0.08355 -0.01144
F32 -0.19457 0.09473 0.33144
F33 -0.05285 0.05734 -0.02982
F34 0.05158 -0.01906 -0.13306
F35 0.03765 0.00451 0.05755
F36 -0.07723 0.04323 -0.09665
F37 0.01823 -0.01160 0.02985
F38 0.09786 0.00328 -0.05782
F39 0.06436 -0.00683 0.10726
F40 0.08303 0.04597 0.05841
F41 -0.01540 -0.03014 -0.03758
F42 -0.00226 0.03633 0.01999
F43 -0.01521 0.00493 0.02826
F44 0.01701 -0.13511 0.11017
F45 -0.05937 -0.02138 -0.03616
F46 0.04800 -0.04176 0.10588
Zr1 -0.01197 0.00607 0.06746
Zr2 -0.00904 0.00856 0.01996
In1 -0.03000 -0.02188 -0.09119
In2 0.02554 -0.00834 -0.04154
In3 -0.00871 -0.01661 0.02740
In4 0.03368 0.00687 -0.06500
In5 0.02884 -0.01533 -0.00385
In6 0.00290 0.01285 -0.01207
Ta1 -0.15501 0.03228 0.15634
Ta2 0.13774 0.03034 -0.14412
Ta3 0.04449 0.09490 0.25918
Ta4 0.10460 -0.02134 -0.08043

strain zz -1%
stress -1.0848 -1.1503 -2.0946 -0.0590 0.1544 0.1080
ε∞ 2.315512 2.334366 2.310125 -0.003739 -0.010720 -0.010028
F1 -0.04777 0.03307 -0.02343
F2 0.02723 -0.04034 -0.19372
F3 -0.00681 0.01426 -0.10041
F4 0.05055 0.01543 -0.05386
F5 0.00530 0.01602 0.08189
F6 -0.06442 -0.01740 -0.02196
F7 0.03515 -0.12560 0.10030
F8 0.05567 0.03685 0.01363
F9 0.19849 -0.11825 -0.30601
F10 0.02860 -0.08808 0.05711
F11 -0.01274 0.02635 0.03564
F12 -0.03021 0.03194 -0.00095
F13 0.06654 -0.07488 0.07703
F14 0.05349 0.03547 0.01690
F15 -0.04971 -0.03408 -0.03178
F16 -0.20239 0.13809 0.39653
F17 -0.03062 0.06419 0.14494
F18 -0.01822 -0.02762 -0.01571
F19 -0.06736 -0.01969 0.07744
F20 -0.01749 -0.00361 0.12288
F21 -0.04909 0.13066 -0.12423
F22 0.06062 0.04347 -0.01790
F23 -0.02449 0.03359 -0.17918
F24 0.02695 0.04277 -0.09003
F25 0.06172 -0.10998 0.10086
F26 -0.00221 0.03689 0.04110
F27 0.02135 -0.01946 0.00590
F28 -0.03145 -0.03817 -0.00023
F29 0.02916 -0.05672 -0.02238
F30 0.03485 0.13558 0.49171
F31 0.07064 0.08155 0.01703
F32 0.21021 -0.10263 -0.34929
F33 0.05525 -0.05837 0.02808
F34 -0.05765 0.02172 0.14172
F35 -0.03834 -0.00418 -0.06074
F36 0.07591 -0.04169 0.10836
F37 -0.01830 0.01188 -0.03101
F38 -0.09997 -0.00312 0.05976
F39 -0.06836 0.01167 -0.11485
F40 -0.08505 -0.04810 -0.05856
F41 0.01552 0.03191 0.04042
F42 0.00313 -0.03601 -0.02119
F43 0.01210 -0.00809 -0.03330
F44 -0.01758 0.13967 -0.11183
F45 0.05919 0.02095 0.03359
F46 -0.04877 0.04272 -0.11515
Zr1 0.00900 -0.00722 -0.07066
Zr2 0.00888 -0.00532 -0.01162
In1 0.03337 0.02521 0.09519
In2 -0.02327 0.01023 0.04184
In3 0.01069 0.01700 -0.03178
In4 -0.03731 -0.00753 0.06811
In5 -0.02765 0.01263 -0.00180
In6 -0.00193 -0.01225 0.01345
Ta1 0.16376 -0.03618 -0.16733
Ta2 -0.14527 -0.02964 0.15225
Ta3 -0.04797 -0.11148 -0.28909
Ta4 -0.11091 0.02392 0.08634

strain yz +2%
stress 0.6641 -0.9658 0.0472 1.9885 -0.1613 0.0652
ε∞ 2.312298 2.331134 2.314269 0.004658 -0.011278 -0.010322
F1 -0.10444 0.14432 -0.09035
F2 0.00272 0.06919 0.09969
F3 -0.01863 0.00604 -0.00274
F4 0.12171 0.01813 -0.04904
F5 -0.01270 -0.00605 -0.06187
F6 0.09531 0.06486 0.06025
F7 0.09402 -0.33711 0.20353
F8 -0.03794 -0.05291 -0.04742
F9 -0.14660 0.14258 0.20809
F10 0.05407 -0.24092 0.19576
F11 -0.03440 0.07599 -0.01244
F12 0.02087 -0.02796 -0.02561
F13 0.01867 -0.05050 0.08180
F14 0.04658 0.03426 -0.02900
F15 0.07121 0.06444 0.05015
F16 0.14634 -0.14049 -0.24909
F17 0.03966 -0.09782 -0.13046
F18 -0.01250 0.02354 0.06782
F19 -0.12670 -0.00959 0.05666
F20 0.02779 -0.04032 -0.01634
F21 -0.12466 0.33685 -0.23927
F22 -0.08377 -0.03730 -0.07336
F23 -0.03185 0.05538 -0.02571
F24 0.01394 0.01302 -0.02625
F25 0.08589 -0.20211 0.17057
F26 0.00382 -0.04863 -0.04691
F27 0.05584 -0.04775 0.02805
F28 -0.00436 0.07445 0.04431
F29 -0.04549 0.07950 0.07362
F30 -0.03525 -0.17046 -0.22425
F31 0.02679 0.00469 -0.09603
F32 -0.13489 0.10403 0.18720
F33 0.12686 -0.15301 0.12173
F34 0.04173 -0.06608 -0.07977
F35 -0.04284 -0.01016 -0.01689
F36 0.01511 -0.02937 0.04210
F37 -0.04316 0.04805 -0.04311
F38 0.02728 -0.05209 0.00440
F39 -0.01458 0.02556 -0.05217
F40 0.10522 0.08483 0.07493
F41 -0.01718 -0.04793 -0.03150
F42 -0.00066 0.03052 0.03026
F43 -0.02233 -0.03110 0.01861
F44 -0.05329 0.40389 -0.24207
F45 -0.06545 -0.03373 -0.04343
F46 -0.01293 0.06263 -0.03582
Zr1 -0.04223 -0.12812 0.04627
Zr2 0.09652 0.04431 0.03032
In1 0.00222 0.01343 -0.03645
In2 0.03384 0.19561 -0.06680
In3 0.04845 -0.00661 -0.03822
In4 -0.07115 -0.07128 0.00445
In5 0.02241 0.02166 -0.02687
In6 0.00234 -0.01836 -0.00079
Ta1 -0.19023 0.05087 0.09362
Ta2 0.13671 -0.02206 0.03405
Ta3 -0.11983 0.00934 0.18174
Ta4 0.06612 -0.12217 -0.04992

strain yz -2%
stress -0.7409 0.8233 -0.1634 -1.9568 0.1663 -0.0544
ε∞ 2.312802 2.332632 2.315418 -0.012364 -0.010601 -0.009954
F1 0.09266 -0.13311 0.08554
F2 -0.00080 -0.07377 -0.11182
F3 0.02003 -0.00391 -0.00108
F4 -0.10997 -0.02043 0.03986
F5 0.01308 0.00764 0.06639
F6 -0.09522 -0.06035 -0.05796
F7 -0.08536 0.31145 -0.19636
F8 0.04061 0.05474 0.04991
F9 0.15753 -0.14625 -0.22172
F10 -0.04668 0.21939 -0.18055
F11 0.02974 -0.07079 0.01385
F12 -0.01499 0.03655 0.02895
F13 -0.01960 0.05365 -0.07484
F14 -0.03940 -0.03330 0.03301
F15 -0.07493 -0.06751 -0.05257
F16 -0.15640 0.14420 0.26645
F17 -0.04363 0.10379 0.14203
F18 0.01703 -0.02772 -0.07668
F19 0.11360 0.01194 -0.04609
F20 -0.02892 0.04155 0.02452
F21 0.11125 -0.30665 0.22440
F22 0.08665 0.03727 0.07094
F23 0.03150 -0.05564 0.01969
F24 -0.01517 -0.01110 0.02471
F25 -0.07837 0.18514 -0.16571
F26 0.00029 0.05596 0.05426
F27 -0.04838 0.04483 -0.02406
F28 0.00925 -0.08483 -0.05119
F29 0.04481 -0.09284 -0.08178
F30 0.03476 0.17330 0.24547
F31 -0.02269 -0.00406 0.10135
F32 0.14217 -0.10569 -0.19908
F33 -0.11351 0.13727 -0.11785
F34 -0.04364 0.06529 0.08607
F35 0.03709 0.00806 0.01318
F36 -0.01614 0.03249 -0.03882
F37 0.03650 -0.04401 0.03927
F38 -0.03147 0.05533 -0.00004
F39 0.00898 -0.02142 0.04236
F40 -0.11057 -0.08731 -0.07789
F41 0.01482 0.05506 0.03740
F42 -0.00357 -0.03669 -0.02960
F43 0.02152 0.03196 -0.02297
F44 0.04746 -0.37000 0.22971
F45 0.06678 0.02990 0.04217
F46 0.01203 -0.06609 0.03340
Zr1 0.05670 0.13814 -0.06073
Zr2 -0.08186 -0.06794 -0.04014
In1 -0.00759 -0.02450 0.03585
In2 -0.04585 -0.20040 0.06628
In3 -0.05135 0.01363 0.03942
In4 0.06483 0.07930 0.00689
In5 -0.02497 -0.00697 0.03318
In6 -0.01109 0.00911 -0.00174
Ta1 0.19487 -0.05437 -0.08923
Ta2 -0.13304 0.01639 -0.03841
Ta3 0.11776 0.00500 -0.18232
Ta4 -0.06914 0.11934 0.04471

strain xz +2%
stress 0.0917 0.0563 -0.3451 -0.1851 1.7962 0.7571
ε∞ 2.312164 2.332182 2.314764 -0.003762 -0.002838 -0.009206
F1 0.04547 -0.05888 0.06610
F2 0.04723 -0.00643 -0.11522
F3 -0.01839 -0.01993 0.03985
F4 0.03160 0.08138 -0.07172
F5 0.05522 -0.02581 0.04687
F6 0.15590 0.05443 0.12323
F7 -0.05041 0.09284 -0.05377
F8 -0.14881 -0.04711 -0.06811
F9 0.31563 -0.16219 -0.37983
F10 -0.02512 0.02683 -0.04719
F11 -0.04051 -0.00945 0.02318
F12 0.11491 -0.03067 0.05011
F13 0.00179 -0.00479 -0.06311
F14 -0.05680 -0.00789 -0.04822
F15 0.15431 0.07256 0.08270
F16 -0.25140 0.14707 0.37516
F17 -0.08109 0.06513 0.14058
F18 -0.03527 -0.02581 -0.01378
F19 -0.07527 -0.06705 0.09466
F20 0.03895 0.02181 0.00793
F21 0.08128 -0.12453 0.08905
F22 -0.13261 -0.08414 -0.11076
F23 0.03515 -0.03236 -0.00742
F24 0.05822 0.06250 -0.08070
F25 -0.10947 0.07760 -0.08534
F26 0.07421 -0.02826 -0.01653
F27 0.00990 0.02094 -0.01823
F28 -0.08554 -0.04367 0.03832
F29 -0.06807 0.00031 -0.04590
F30 -0.08600 -0.04500 -0.04763
F31 -0.08071 -0.01117 -0.11128
F32 0.31716 -0.13964 -0.40109
F33 -0.01779 0.07886 -0.08868
F34 -0.11592 0.03720 0.16047
F35 0.06521 0.00420 0.03798
F36 -0.00573 0.02349 -0.06859
F37 -0.00043 -0.01367 0.01954
F38 -0.17883 0.03962 0.15076
F39 0.12992 0.03062 0.09025
F40 0.23647 0.09597 0.13225
F41 0.04265 0.02609 -0.00161
F42 -0.04625 0.04107 0.00153
F43 -0.05071 -0.02513 0.00011
F44 0.04112 -0.05048 0.02514
F45 -0.12869 -0.05157 -0.11183
F46 0.06300 0.00314 0.04378
Zr1 0.02088 -0.05133 -0.11772
Zr2 -0.00438 0.08499 -0.08941
In1 -0.11025 0.00391 -0.03970
In2 0.01252 0.03857 0.08792
In3 -0.02796 0.05751 -0.00483
In4 0.00798 -0.09672 0.09828
In5 0.08065 -0.00098 0.07813
In6 -0.00462 0.02039 -0.00694
Ta1 0.05333 -0.15610 -0.31936
Ta2 -0.15451 0.13717 0.22156
Ta3 0.06890 -0.11415 0.09403
Ta4 -0.16802 0.08872 0.21502

strain xz -2%
stress -0.2111 -0.1315 0.2356 0.1430 -1.7833 -0.7537
ε∞ 2.313089 2.331370 2.314960 -0.003744 -0.019005 -0.011052
F1 -0.04877 0.05874 -0.06536
F2 -0.04657 0.00198 0.10370
F3 0.01864 0.02097 -0.05109
F4 -0.02897 -0.07762 0.06702
F5 -0.05086 0.02515 -0.03960
F6 -0.17280 -0.06000 -0.12917
F7 0.05182 -0.09740 0.05492
F8 0.15248 0.04792 0.06657
F9 -0.29251 0.14459 0.34638
F10 0.02847 -0.02602 0.04766
F11 0.03818 0.00871 -0.02157
F12 -0.12845 0.03390 -0.05545
F13 -0.00350 0.00299 0.06758
F14 0.06339 0.00336 0.05348
F15 -0.16004 -0.07414 -0.08193
F16 0.23614 -0.13304 -0.34467
F17 0.08138 -0.05857 -0.12894
F18 0.02764 0.02526 0.00999
F19 0.06899 0.06537 -0.08940
F20 -0.04291 -0.02196 -0.00274
F21 -0.08274 0.13144 -0.09294
F22 0.14243 0.08968 0.10946
F23 -0.03366 0.03158 0.00052
F24 -0.05111 -0.06161 0.06492
F25 0.11545 -0.08380 0.09052
F26 -0.08395 0.02931 0.01561
F27 -0.00853 -0.02082 0.01797
F28 0.07211 0.04210 -0.03182
F29 0.08055 -0.00141 0.05066
F30 0.08806 0.04498 0.04882
F31 0.08600 0.01350 0.11519
F32 -0.29422 0.12480 0.36441
F33 0.02402 -0.07993 0.08739
F34 0.11018 -0.03155 -0.14472
F35 -0.07221 -0.00231 -0.04171
F36 0.00289 -0.02217 0.07360
F37 -0.00195 0.01248 -0.01901
F38 0.16877 -0.04056 -0.15141
F39 -0.13633 -0.03138 -0.09929
F40 -0.25202 -0.10296 -0.13509
F41 -0.03200 -0.02647 -0.00300
F42 0.06010 -0.04623 0.00606
F43 0.05464 0.02669 -0.00215
F44 -0.04127 0.05293 -0.02742
F45 0.14264 0.05703 0.11895
F46 -0.06165 -0.00083 -0.05006
Zr1 -0.00073 0.04313 0.11267
Zr2 0.01562 -0.08985 0.08509
In1 0.10806 -0.00207 0.05116
In2 -0.02259 -0.03149 -0.08693
In3 0.02764 -0.05484 0.00503
In4 -0.01167 0.09276 -0.09664
In5 -0.10171 0.00535 -0.08173
In6 0.01052 -0.01586 0.01016
Ta1 -0.02607 0.16396 0.31275
Ta2 0.12932 -0.14717 -0.20704
Ta3 -0.07300 0.13096 -0.06800
Ta4 0.15665 -0.08959 -0.20935

strain xy +2%
stress 0.1491 -0.2410 -0.2420 0.0550 0.7496 1.5416
ε∞ 2.312553 2.330824 2.313442 -0.004231 -0.009786 -0.002277
F1 -0.05926 0.09462 -0.07751
F2 -0.02935 0.02468 -0.04196
F3 -0.07311 -0.04428 0.01285
F4 -0.00786 -0.09809 0.07621
F5 0.11481 -0.06456 -0.00605
F6 0.18622 0.08394 0.09766
F7 0.12328 -0.23443 0.08567
F8 -0.33502 -0.24085 -0.01447
F9 0.12832 -0.10827 -0.14594
F10 0.04445 -0.03722 0.02859
F11 0.03188 0.02989 -0.02938
F12 0.02840 -0.02158 0.00042
F13 0.18066 -0.17765 0.04185
F14 -0.07937 -0.13221 -0.00087
F15 0.35145 0.28808 0.05003
F16 -0.10045 0.07785 0.14155
F17 -0.01803 0.02559 0.06402
F18 -0.07935 0.03836 -0.02319
F19 -0.01091 0.06750 -0.06061
F20 0.03888 0.02257 -0.02961
F21 -0.15794 0.24587 -0.11570
F22 -0.15997 -0.11180 -0.07187
F23 -0.07277 0.05449 -0.07823
F24 -0.03895 0.02164 0.03023
F25 0.18274 -0.30096 0.07077
F26 0.02003 -0.02694 -0.02037
F27 -0.00913 -0.06930 0.02379
F28 0.00370 -0.03539 -0.01431
F29 0.03451 0.01618 -0.02102
F30 -0.02364 0.04402 -0.05137
F31 -0.13270 -0.10626 -0.01155
F32 0.11304 -0.08672 -0.12651
F33 0.06409 -0.08346 0.08415
F34 -0.04340 0.02722 0.06504
F35 0.03331 0.13650 0.00254
F36 0.16885 -0.11081 0.06771
F37 -0.01529 0.05443 -0.02324
F38 -0.00378 0.05954 0.04629
F39 0.02947 0.07435 0.01746
F40 0.30225 0.21303 0.08223
F41 0.02777 0.02187 0.00776
F42 0.07765 0.08799 0.00191
F43 -0.03956 -0.03939 -0.00172
F44 -0.08634 0.13725 -0.04625
F45 -0.13357 -0.10065 -0.07076
F46 -0.15428 0.11610 -0.03161
Zr1 -0.11072 0.05389 0.00029
Zr2 -0.15522 0.18053 0.07546
In1 -0.04099 -0.03767 0.01889
In2 0.09662 -0.10095 0.00651
In3 -0.02623 0.03051 0.06184
In4 0.04430 -0.03730 -0.07406
In5 0.16456 -0.16015 -0.00822
In6 -0.04051 0.07230 0.01167
Ta1 0.07337 0.26130 -0.18209
Ta2 -0.09058 -0.31044 0.13816
Ta3 -0.21634 0.37222 -0.11323
Ta4 -0.11995 -0.15699 0.08018

strain xy -2%
stress -0.2615 0.1442 0.1678 -0.0643 -0.7609 -1.5442
ε∞ 2.312562 2.332733 2.316115 -0.003259 -0.012108 -0.017949
F1 0.05714 -0.09066 0.07620
F2 0.01729 -0.01643 0.04454
F3 0.08366 0.05063 -0.00969
F4 0.00967 0.09876 -0.07989
F5 -0.10481 0.06142 0.00282
F6 -0.19533 -0.08571 -0.10461
F7 -0.12338 0.22109 -0.08019
F8 0.36812 0.25632 0.02050
F9 -0.12349 0.10531 0.13799
F10 -0.04351 0.03782 -0.02932
F11 -0.03223 -0.03454 0.03129
F12 -0.02440 0.02719 0.00298
F13 -0.16467 0.15626 -0.03390
F14 0.09142 0.14147 -0.00043
F15 -0.39039 -0.31018 -0.05891
F16 0.09773 -0.07461 -0.13592
F17 0.01947 -0.02544 -0.06297
F18 0.07607 -0.03621 0.02343
F19 0.00814 -0.06330 0.06062
F20 -0.04820 -0.02520 0.02686
F21 0.15375 -0.22921 0.10689
F22 0.17483 0.11932 0.08152
F23 0.05636 -0.04293 0.07810
F24 0.03482 -0.01151 -0.02491
F25 -0.17340 0.27652 -0.05964
F26 -0.02416 0.03008 0.02195
F27 0.01110 0.07160 -0.02394
F28 -0.00305 0.03042 0.01063
F29 -0.03729 -0.02377 0.01638
F30 0.02449 -0.04507 0.05313
F31 0.14282 0.12174 0.01034
F32 -0.10878 0.08352 0.12082
F33 -0.06101 0.07774 -0.08240
F34 0.04788 -0.03137 -0.06538
F35 -0.04437 -0.14581 -0.00025
F36 -0.14950 0.09744 -0.06746
F37 0.01661 -0.05249 0.02398
F38 0.00801 -0.05844 -0.04584
F39 -0.03917 -0.08174 -0.01730
F40 -0.32851 -0.22354 -0.09301
F41 -0.02560 -0.01978 -0.00476
F42 -0.08580 -0.09820 -0.00787
F43 0.04687 0.04329 0.00499
F44 0.08808 -0.13322 0.04541
F45 0.14154 0.10316 0.07683
F46 0.13609 -0.09982 0.02963
Zr1 0.09874 -0.04949 0.00504
Zr2 0.12742 -0.16612 -0.09420
In1 0.04652 0.03925 -0.02435
In2 -0.08274 0.09948 -0.01905
In3 0.02434 -0.03424 -0.05856
In4 -0.03253 0.03003 0.07740
In5 -0.14859 0.15118 0.01776
In6 0.03790 -0.07203 -0.01127
Ta1 -0.09375 -0.26554 0.18195
Ta2 0.11281 0.31539 -0.13431
Ta3 0.19659 -0.36052 0.11632
Ta4 0.13241 0.16067 -0.07599
```

For the strain xx, ε∞ xx has the slope (2.318365 − 2.306798)/0.02 = 0.5783. The slope of the inverse is −ε∞⁻¹ (slope) ε∞⁻¹. Here and for the indices, ε∞ is the unstrained one of the permittivity's run, from a mesh of 4×2×2, whose xx, yy, zz, yz, xz and xy are 2.3125, 2.3318, 2.3146, -0.0038, -0.0109, -0.0100. With the light's pairs xx, yy, zz, yz, xz and xy as rows and the strains as columns, and averaged over the symmetry, p with the atoms held is:

```
-0.108   0.061   0.056   0.002   0.004  -0.001
 0.053  -0.118   0.048   0.007  -0.004   0.008
 0.046   0.046  -0.086   0.005   0.000   0.012
-0.005   0.006   0.001  -0.079   0.000   0.004
 0.004   0.000   0.004   0.003  -0.076  -0.011
-0.003   0.007   0.002   0.001  -0.009  -0.073
```

The strain's forces shift the atoms by the inverse of the force constants times those forces, and the Raman tensors turn the shifts into a further change of ε∞, 4π/V times their product. That adds:

```
 0.290   0.191   0.207  -0.003  -0.002  -0.009
 0.216   0.244   0.194  -0.001  -0.004  -0.002
 0.244   0.238   0.329  -0.004  -0.003   0.006
 0.019  -0.027  -0.009   0.066   0.003  -0.005
-0.004  -0.003  -0.009   0.005   0.060   0.022
-0.001  -0.004  -0.001  -0.003   0.006   0.035
```

So the whole tensor is:

```
 0.182   0.252   0.264   0.000   0.001  -0.009
 0.270   0.126   0.242   0.006  -0.008   0.007
 0.290   0.284   0.243   0.001  -0.003   0.018
 0.013  -0.021  -0.008  -0.013   0.003   0.000
 0.000  -0.003  -0.005   0.008  -0.015   0.011
-0.004   0.003   0.001  -0.002  -0.003  -0.038
```

The strain yy was repeated from a mesh of 5×3×2, which returned these values of ε∞ for its two senses:

```
2.309423 2.338547 2.312335 -0.004130 -0.010849 -0.010416
2.315960 2.325683 2.317264 -0.003462 -0.010920 -0.009627
```

Its largest entry is p₃₁ = 0.290. The tests of the frequencies move the ions' part by up to 0.0007, and the Raman tensors' error by up to 0.0034. That repeat moves its column by up to 0.0001. In quadrature, and rounded up, that is ±0.004. The cutoff and the size of the strains weren't tested.

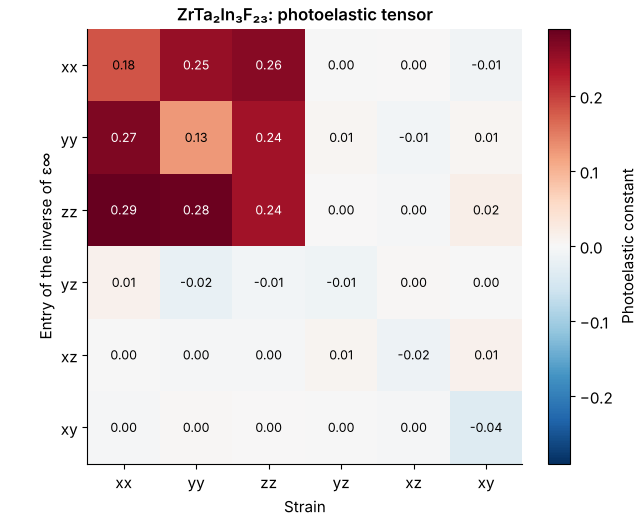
The photoelastic constants of polymorph F2 of ZrTa2In3F23, with the atoms free: the change of each entry of the inverse of ε∞ for each strain.

The same stresses and forces give the elastic constants in GPa, with the atoms free:

```
36.0  11.2   8.6   7.3   1.2  -0.8
11.2  67.2  20.1  -3.7   0.6   0.0
 8.6  20.1  37.2  -1.8   3.0  -0.4
 7.3  -3.7  -1.8  20.1  -2.5  -1.4
 1.2   0.6   3.0  -2.5  22.8   8.0
-0.8   0.0  -0.4  -1.4   8.0  15.9
```

Their inverse gives the strains for a pressure of 1 GPa as -2.3176, -0.5018, -1.9059, 0.6164, 0.5915, -0.4123%. Through p, ε∞ then changes by 0.05598, 0.06276 and 0.06884 along x, y and z, and over 2n that is 0.01841, 0.02055 and 0.02263 in the index for each GPa.

Sound bends light in proportion to n⁶p²/ρv³. The density ρ is 5139 kg/m³, and the speed v of a compression along each axis, taken as √(C/ρ) with that axis's own constant, is 2648, 3617 and 2689 m/s. With the light's polarisation as rows and the sound's direction as columns, the figures in 10⁻¹⁵ s³/kg are:

```
 4.29   3.24   8.61
 9.66   0.83   7.46
10.92   4.10   7.32
```

That leaves out the coupling to shear waves along an axis of low symmetry.

The error bars are numerical, and rounded up. They leave out the functional's own error, which is usually the larger, and all effects of temperature.

These are this log's own runs. The modes and the unstrained crystal's tensors are from those of the earlier logs, whose wall times name their builds.

```
Our DFT code, r²SCAN+rVV10, the stress and forces of a strained cell: 58 atoms (P1 at rest), 5×3×2 k-points, 500 eV, 26 s (median of 12 runs) on one NVIDIA H100 GPU
Our DFT code, r²SCAN, ε∞ of a strained cell: 58 atoms (P1 at rest), 4×2×2 k-points, 500 eV, 125 s (median of 12 runs) on one NVIDIA H100 GPU; the unmoved cell's ε∞ took 5 s, but in a newer build
Our DFT code, r²SCAN, ε∞ of a strained cell, from a finer mesh: 58 atoms (P1 at rest), 5×3×2 k-points, 500 eV, 4.1 min (median of 2 runs) on one NVIDIA H100 GPU
```
